# Powder patterns and thermal motion: ZnSb12O19, polymorph S1

DFT here is VASP in r²SCAN+rVV10.

The nominal charges in ZnSb12O19 are Zn +2, Sb +3 and O -2.

The phonons here are calculated in the learned interatomic potential that was used for the structure search.

A powder pattern is how a laboratory would recognise the phase. The lines' places follow from the cell by Bragg's law, λ = 2d sin θ, and their strengths from the structure factor F = Σ f·exp(−2π² g·U·g)·exp(2πi g·r), summed over the atoms. Here g is the reciprocal vector of length 1/d, r an atom's place, U its tensor of mean square displacements, and f its scattering strength. For X-rays f starts at the atomic number and falls with sin θ/λ, and for neutrons it's a fixed length, which doesn't grow with the atomic number. Both come from standard tables for neutral, natural atoms. The wavelength is set to λ = 1.5406 Å (copper Kα₁) throughout.

Polymorph S1's values are those of ordering S1 (P1, 64 atoms) alone. It stands for 100% of the weight at 300 K, which is its own and that of any other orderings that weren't calculated and are assigned to it. It is periodic, so disorder among the sites isn't included.

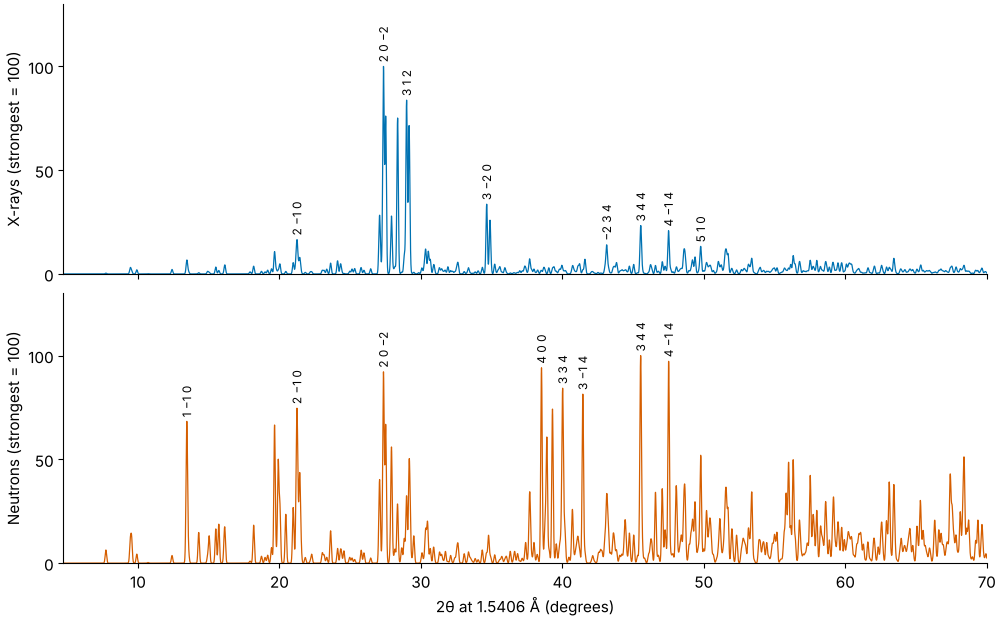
The calculated powder pattern of S1, for X-rays (top) and neutrons (bottom). Lines are given a full width of 0.12°, and some strong peaks are labelled, in the conventional cell of S1, by the reflection that adds the most at their top.

## Polymorph S1

DFT's static cell, in P1, has a = 9.617, b = 9.903 and c = 12.556 Å, with α = 68.5°, β = 75.4° and γ = 84.9°. The thermal strain comes from the learned potential's phonons in twelve strained cells. To first order it is the elastic compliance times Σ E·γ/V, where E is a mode's energy with its zero-point part, γ its Grüneisen tensor and V the volume. At 300 K that gives 0.38%, 0.41% and 0.63% along a, b and c. The cell then has a = 9.653, b = 9.944 and c = 12.635 Å, with α = 68.5°, β = 75.4° and γ = 84.9°, which is 1.4% larger in volume. The fractional coordinates are left as DFT's.

### Thermal motion

An atom of mass m has U = Σ E·e·e*/(m·ω²), averaged over the mesh's wave vectors and summed over the branches, where E is a mode's energy with its zero-point part and e the atom's part of its eigenvector. These come from the learned potential's harmonic phonons, on a mesh of 6×6×6. A finite mesh misses a little of the longest waves' motion. At 300 K the distinct sites have the following, in Å², with B = 8π²U for the mean.

| Element and Wyckoff letter | x | y | z | Least U | Middle | Greatest | Mean U | B |
| --- | --- | --- | --- | --- | --- | --- | --- | --- |
| O a | 0.7435 | 0.2970 | 0.5615 | 0.0076 | 0.0113 | 0.0207 | 0.0132 | 1.04 |
| O a | 0.9943 | 0.2462 | 0.5869 | 0.0080 | 0.0106 | 0.0229 | 0.0139 | 1.09 |
| O a | 0.2906 | 0.2256 | 0.6715 | 0.0091 | 0.0153 | 0.0293 | 0.0179 | 1.41 |
| O a | 0.2463 | 0.9758 | 0.5691 | 0.0088 | 0.0139 | 0.0173 | 0.0133 | 1.05 |
| O a | 0.7757 | 0.9621 | 0.4730 | 0.0109 | 0.0130 | 0.0270 | 0.0170 | 1.34 |
| O a | 0.7464 | 0.9933 | 0.2136 | 0.0103 | 0.0161 | 0.0313 | 0.0193 | 1.52 |
| O a | 0.0277 | 0.7703 | 0.4583 | 0.0087 | 0.0146 | 0.0269 | 0.0167 | 1.32 |
| O a | 0.9861 | 0.7655 | 0.2078 | 0.0091 | 0.0131 | 0.0187 | 0.0136 | 1.07 |
| O a | 0.5506 | 0.7398 | 0.5928 | 0.0079 | 0.0115 | 0.0225 | 0.0139 | 1.10 |
| O a | 0.6734 | 0.7415 | 0.2289 | 0.0083 | 0.0094 | 0.0245 | 0.0141 | 1.11 |
| O a | 0.7941 | 0.5070 | 0.3293 | 0.0085 | 0.0108 | 0.0233 | 0.0142 | 1.12 |
| O a | 0.9853 | 0.5280 | 0.4327 | 0.0077 | 0.0105 | 0.0225 | 0.0135 | 1.07 |
| O a | 0.2486 | 0.5456 | 0.4942 | 0.0097 | 0.0140 | 0.0252 | 0.0163 | 1.29 |
| O a | 0.2639 | 0.6484 | 0.6706 | 0.0084 | 0.0113 | 0.0153 | 0.0117 | 0.92 |
| O a | 0.5238 | 0.2121 | 0.7407 | 0.0105 | 0.0136 | 0.0234 | 0.0158 | 1.25 |
| O a | 0.2989 | 0.2386 | 0.4202 | 0.0086 | 0.0127 | 0.0237 | 0.0150 | 1.18 |
| O a | 0.9696 | 0.0057 | 0.8009 | 0.0087 | 0.0140 | 0.0172 | 0.0133 | 1.05 |
| O a | 0.5008 | 0.4907 | 0.5807 | 0.0081 | 0.0112 | 0.0293 | 0.0162 | 1.28 |
| O a | 0.5057 | 0.4778 | 0.2901 | 0.0090 | 0.0146 | 0.0350 | 0.0195 | 1.54 |
| O a | 0.9841 | 0.2216 | 0.0918 | 0.0080 | 0.0101 | 0.0249 | 0.0143 | 1.13 |
| O a | 0.9935 | 0.5184 | 0.9302 | 0.0096 | 0.0133 | 0.0304 | 0.0178 | 1.40 |
| O a | 0.2335 | 0.0153 | 0.3315 | 0.0094 | 0.0120 | 0.0220 | 0.0144 | 1.14 |
| O a | 0.2116 | 0.9844 | 0.1138 | 0.0103 | 0.0126 | 0.0182 | 0.0137 | 1.08 |
| O a | 0.7623 | 0.9622 | 0.9957 | 0.0115 | 0.0170 | 0.0275 | 0.0187 | 1.47 |
| O a | 0.7672 | 0.9994 | 0.6997 | 0.0085 | 0.0098 | 0.0190 | 0.0124 | 0.98 |
| O a | 0.9964 | 0.7603 | 0.9692 | 0.0087 | 0.0116 | 0.0290 | 0.0164 | 1.30 |
| O a | 0.0057 | 0.7859 | 0.7019 | 0.0089 | 0.0119 | 0.0150 | 0.0119 | 0.94 |
| O a | 0.5237 | 0.7456 | 0.0837 | 0.0107 | 0.0136 | 0.0264 | 0.0169 | 1.33 |
| O a | 0.7190 | 0.7504 | 0.7118 | 0.0074 | 0.0099 | 0.0232 | 0.0135 | 1.07 |
| O a | 0.7517 | 0.4589 | 0.8530 | 0.0082 | 0.0113 | 0.0190 | 0.0128 | 1.01 |
| O a | 0.7421 | 0.2935 | 0.0584 | 0.0081 | 0.0112 | 0.0268 | 0.0153 | 1.21 |
| O a | 0.2602 | 0.5807 | 0.9405 | 0.0082 | 0.0102 | 0.0229 | 0.0138 | 1.09 |
| O a | 0.2387 | 0.7161 | 0.0791 | 0.0080 | 0.0121 | 0.0242 | 0.0148 | 1.16 |
| O a | 0.4562 | 0.2315 | 0.2252 | 0.0096 | 0.0155 | 0.0240 | 0.0164 | 1.29 |
| O a | 0.2474 | 0.2916 | 0.8861 | 0.0106 | 0.0124 | 0.0318 | 0.0183 | 1.44 |
| O a | 0.9857 | 0.0540 | 0.2902 | 0.0082 | 0.0096 | 0.0177 | 0.0118 | 0.93 |
| O a | 0.5017 | 0.5058 | 0.0466 | 0.0092 | 0.0105 | 0.0167 | 0.0121 | 0.96 |
| O a | 0.5044 | 0.5112 | 0.8159 | 0.0075 | 0.0102 | 0.0185 | 0.0121 | 0.95 |
| Zn a | 0.1823 | 0.1688 | 0.5856 | 0.0084 | 0.0126 | 0.0138 | 0.0116 | 0.91 |
| Zn a | 0.3033 | 0.4891 | 0.8174 | 0.0087 | 0.0103 | 0.0129 | 0.0106 | 0.84 |
| Sb a | 0.9916 | 0.9677 | 0.4629 | 0.0072 | 0.0085 | 0.0128 | 0.0095 | 0.75 |
| Sb a | 0.6100 | 0.9401 | 0.1369 | 0.0077 | 0.0117 | 0.0177 | 0.0124 | 0.98 |
| Sb a | 0.0466 | 0.5651 | 0.5620 | 0.0083 | 0.0097 | 0.0133 | 0.0104 | 0.82 |
| Sb a | 0.9141 | 0.3494 | 0.4235 | 0.0081 | 0.0101 | 0.0106 | 0.0096 | 0.76 |
| Sb a | 0.3264 | 0.1374 | 0.8312 | 0.0091 | 0.0112 | 0.0188 | 0.0130 | 1.03 |
| Sb a | 0.8178 | 0.6988 | 0.3432 | 0.0083 | 0.0099 | 0.0130 | 0.0104 | 0.82 |
| Sb a | 0.8195 | 0.1785 | 0.7193 | 0.0074 | 0.0098 | 0.0154 | 0.0109 | 0.86 |
| Sb a | 0.1876 | 0.7781 | 0.2188 | 0.0081 | 0.0106 | 0.0117 | 0.0101 | 0.80 |
| Sb a | 0.5160 | 0.2954 | 0.5698 | 0.0085 | 0.0102 | 0.0124 | 0.0103 | 0.82 |
| Sb a | 0.3964 | 0.6673 | 0.5105 | 0.0080 | 0.0099 | 0.0132 | 0.0104 | 0.82 |
| Sb a | 0.6717 | 0.5699 | 0.6829 | 0.0077 | 0.0093 | 0.0140 | 0.0104 | 0.82 |
| Sb a | 0.3486 | 0.3965 | 0.2581 | 0.0083 | 0.0109 | 0.0179 | 0.0124 | 0.98 |
| Sb a | 0.9751 | 0.9592 | 0.9700 | 0.0071 | 0.0113 | 0.0143 | 0.0109 | 0.86 |
| Sb a | 0.6184 | 0.9194 | 0.6104 | 0.0080 | 0.0097 | 0.0134 | 0.0104 | 0.82 |
| Sb a | 0.0691 | 0.5659 | 0.0491 | 0.0078 | 0.0087 | 0.0126 | 0.0097 | 0.77 |
| Sb a | 0.9278 | 0.3403 | 0.9273 | 0.0088 | 0.0096 | 0.0101 | 0.0095 | 0.75 |
| Sb a | 0.3907 | 0.0619 | 0.3858 | 0.0079 | 0.0097 | 0.0126 | 0.0101 | 0.80 |
| Sb a | 0.1675 | 0.1468 | 0.1698 | 0.0070 | 0.0112 | 0.0126 | 0.0103 | 0.81 |
| Sb a | 0.8311 | 0.8114 | 0.8145 | 0.0077 | 0.0095 | 0.0134 | 0.0102 | 0.80 |
| Sb a | 0.8004 | 0.1737 | 0.2217 | 0.0090 | 0.0104 | 0.0117 | 0.0103 | 0.82 |
| Sb a | 0.1942 | 0.8197 | 0.7231 | 0.0075 | 0.0099 | 0.0104 | 0.0093 | 0.73 |
| Sb a | 0.5725 | 0.3580 | 0.9682 | 0.0082 | 0.0091 | 0.0119 | 0.0097 | 0.77 |
| Sb a | 0.4223 | 0.7043 | 0.9657 | 0.0080 | 0.0089 | 0.0115 | 0.0095 | 0.75 |
| Sb a | 0.6576 | 0.5890 | 0.1570 | 0.0085 | 0.0115 | 0.0180 | 0.0127 | 1.00 |

| T (K) | Mean U of O | Mean U of Zn | Mean U of Sb |
| --- | --- | --- | --- |
| 0 | 0.0040 | 0.0020 | 0.0014 |
| 100 | 0.0064 | 0.0042 | 0.0038 |
| 200 | 0.0105 | 0.0076 | 0.0071 |
| 300 | 0.0149 | 0.0111 | 0.0105 |
| 400 | 0.0194 | 0.0147 | 0.0140 |
| 600 | 0.0286 | 0.0219 | 0.0209 |
| 900 | 0.0426 | 0.0328 | 0.0312 |

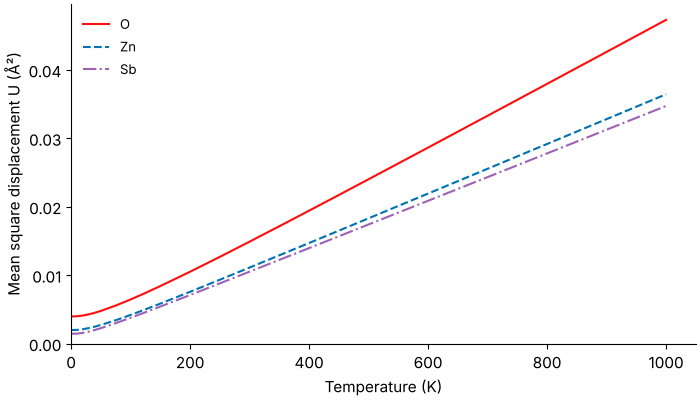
The harmonic mean square displacement along one direction in S1, averaged over directions and over each element's atoms. What remains at 0 K is zero-point motion.

### The strongest X-ray line, worked through

For 2 0 −2, d = 3.2576 Å, so 2θ = 27.36° and sin θ/λ = 0.1535 per Å. Each element's sum is over its atoms in the calculated cell of 64, and holds their phases and thermal factors.

| Element | f (electrons) | Sum, real part | Imaginary part |
| --- | --- | --- | --- |
| O | 6.41 | −0.298 | 0.112 |
| Zn | 25.98 | 1.302 | 0.745 |
| Sb | 43.83 | 19.514 | 0.633 |

Adding f times each sum gives |F| = 888.5 electrons. The line's strength is |F|² times the number of equivalent reflections, 2, times the Lorentz and polarisation factor (1 + cos²2θ)/(sin²θ·cos θ) = 32.9. Neutrons have the same form without the factor 1 + cos²2θ.

### Lines

From 2θ = 3.1° to 70°, 685 distinct reflections reach 1% of the strongest for X-rays or for neutrons. These are the 150 strongest. Reflections that overlap are listed apart.

| h k l | d (Å) | 2θ (°) | Equivalents | X-ray F (electrons) | X-ray strength (strongest = 100) | Neutron F (fm) | Neutron strength (strongest = 100) |
| --- | --- | --- | --- | --- | --- | --- | --- |
| 1 0 0 | 9.3415 | 9.46 | 2 | 50.8 | 2.9 | 13.4 | 11.0 |
| 0 1 0 | 9.2527 | 9.55 | 2 | 35.8 | 1.4 | 14.6 | 12.8 |
| 1 −1 0 | 6.5835 | 13.44 | 2 | 79.4 | 3.5 | 39.8 | 48.2 |
| 1 1 0 | 6.5642 | 13.48 | 2 | 84.5 | 3.9 | 33.4 | 33.6 |
| 0 1 −1 | 6.1907 | 14.30 | 2 | 35.9 | 0.6 | 24.7 | 16.5 |
| 0 1 2 | 5.8883 | 15.03 | 2 | 41.5 | 0.8 | 24.3 | 14.4 |
| 0 0 2 | 5.7113 | 15.50 | 2 | 91.0 | 3.4 | 28.4 | 18.4 |
| 1 1 2 | 5.6344 | 15.72 | 2 | 65.4 | 1.7 | 30.6 | 20.9 |
| 1 −1 1 | 5.5007 | 16.10 | 2 | 47.9 | 0.9 | 20.2 | 8.7 |
| 1 0 2 | 5.4844 | 16.15 | 2 | 101.3 | 3.9 | 24.9 | 13.1 |
| 1 1 −1 | 4.8763 | 18.18 | 2 | 113.6 | 3.8 | 34.9 | 20.4 |
| 1 2 1 | 4.5619 | 19.44 | 2 | 99.4 | 2.6 | 23.8 | 8.3 |
| −1 1 2 | 4.5128 | 19.66 | 2 | 207.9 | 10.9 | 71.7 | 74.1 |
| 0 2 2 | 4.4549 | 19.91 | 2 | 82.2 | 1.7 | 61.8 | 53.7 |
| 1 0 −2 | 4.4287 | 20.03 | 2 | 141.5 | 4.9 | 46.2 | 29.6 |
| 1 2 2 | 4.3391 | 20.45 | 2 | 73.2 | 1.2 | 44.4 | 26.3 |
| 0 1 −2 | 4.2321 | 20.97 | 2 | 158.8 | 5.6 | 48.5 | 29.9 |
| 2 1 2 | 4.1857 | 21.21 | 2 | 204.2 | 9.0 | 60.6 | 45.6 |
| 2 −1 0 | 4.1745 | 21.27 | 2 | 218.8 | 10.3 | 64.4 | 51.3 |
| 1 −2 0 | 4.1506 | 21.39 | 2 | 117.4 | 2.9 | 36.5 | 16.2 |
| 1 2 0 | 4.1409 | 21.44 | 2 | 97.0 | 2.0 | 38.7 | 18.2 |
| 1 −1 2 | 4.1396 | 21.45 | 2 | 132.5 | 3.7 | 38.5 | 18.0 |
| 2 0 2 | 4.1255 | 21.52 | 2 | 53.0 | 0.6 | 26.0 | 8.2 |
| −1 2 2 | 3.7641 | 23.62 | 2 | 176.0 | 5.4 | 41.5 | 17.4 |
| 1 2 3 | 3.6885 | 24.11 | 2 | 198.3 | 6.5 | 28.6 | 7.9 |
| −2 1 2 | 3.2918 | 27.07 | 2 | 267.1 | 9.2 | 59.0 | 27.0 |
| 2 −2 0 | 3.2917 | 27.07 | 2 | 297.1 | 11.4 | 21.4 | 3.5 |
| 0 3 1 | 3.2872 | 27.10 | 2 | 263.8 | 9.0 | 47.3 | 17.3 |
| 2 0 −2 | 3.2576 | 27.36 | 2 | 888.5 | 100.0 | 114.7 | 100.0 |
| 0 3 2 | 3.2394 | 27.51 | 2 | 780.5 | 76.2 | 98.6 | 73.1 |
| 1 3 2 | 3.1929 | 27.92 | 2 | 482.0 | 28.2 | 91.6 | 61.4 |
| 0 1 −3 | 3.1481 | 28.33 | 2 | 191.9 | 4.3 | 36.8 | 9.6 |
| 1 1 4 | 3.1450 | 28.36 | 2 | 790.5 | 73.3 | 57.2 | 23.3 |
| 3 0 0 | 3.1138 | 28.65 | 2 | 89.0 | 0.9 | 34.0 | 8.1 |
| 0 2 −2 | 3.0954 | 28.82 | 2 | 230.4 | 6.0 | 42.3 | 12.3 |
| 3 1 2 | 3.0777 | 28.99 | 2 | 872.4 | 85.2 | 71.5 | 34.9 |
| 1 −2 2 | 3.0596 | 29.16 | 2 | 795.6 | 70.0 | 80.2 | 43.4 |
| 0 1 4 | 3.0526 | 29.23 | 2 | 151.5 | 2.5 | 47.0 | 14.8 |
| 1 2 4 | 3.0258 | 29.50 | 2 | 87.2 | 0.8 | 47.1 | 14.6 |
| −1 3 2 | 2.9435 | 30.34 | 2 | 280.5 | 8.0 | 38.3 | 9.2 |
| 1 0 4 | 2.9317 | 30.47 | 2 | 22.4 | 0.1 | 54.5 | 18.4 |
| 1 3 0 | 2.9262 | 30.53 | 2 | 321.2 | 10.3 | 17.9 | 2.0 |
| 3 −2 0 | 2.5867 | 34.65 | 2 | 671.7 | 34.4 | 25.1 | 3.1 |
| 2 −3 0 | 2.5772 | 34.78 | 2 | 17.5 | 0.0 | 53.9 | 14.1 |
| 2 3 0 | 2.5703 | 34.88 | 2 | 566.7 | 24.1 | 15.3 | 1.1 |
| 4 0 1 | 2.4023 | 37.40 | 2 | 86.1 | 0.5 | 46.6 | 9.2 |
| −1 3 4 | 2.3852 | 37.68 | 2 | 331.8 | 7.0 | 86.5 | 31.3 |
| 0 3 −2 | 2.3818 | 37.74 | 2 | 84.5 | 0.5 | 49.7 | 10.3 |
| 4 0 0 | 2.3354 | 38.52 | 2 | 40.1 | 0.1 | 144.6 | 84.1 |
| −1 4 2 | 2.3337 | 38.55 | 2 | 82.6 | 0.4 | 73.9 | 21.9 |
| 3 1 −2 | 2.3201 | 38.78 | 2 | 123.8 | 0.9 | 71.6 | 20.3 |
| 0 4 0 | 2.3132 | 38.90 | 2 | 21.5 | 0.0 | 129.6 | 66.4 |
| 1 1 −4 | 2.2908 | 39.30 | 2 | 200.9 | 2.3 | 144.0 | 80.5 |
| 2 0 5 | 2.2757 | 39.57 | 2 | 150.8 | 1.3 | 51.8 | 10.3 |
| −2 2 4 | 2.2564 | 39.92 | 2 | 111.7 | 0.7 | 57.4 | 12.4 |
| 3 3 4 | 2.2513 | 40.02 | 2 | 88.6 | 0.4 | 148.9 | 83.2 |
| 1 −4 0 | 2.2469 | 40.10 | 2 | 120.4 | 0.8 | 53.5 | 10.7 |
| 4 2 2 | 2.2428 | 40.18 | 2 | 66.2 | 0.2 | 60.8 | 13.8 |
| 2 −3 2 | 2.2143 | 40.72 | 2 | 191.1 | 1.9 | 73.1 | 19.5 |
| 3 −1 4 | 2.1769 | 41.45 | 2 | 196.8 | 2.0 | 160.4 | 90.8 |
| 4 1 −1 | 2.0968 | 43.11 | 2 | 183.1 | 1.6 | 52.6 | 9.1 |
| −2 3 4 | 2.0957 | 43.13 | 2 | 499.9 | 11.7 | 78.8 | 20.4 |
| 2 −4 0 | 2.0753 | 43.58 | 2 | 207.3 | 2.0 | 49.4 | 7.9 |
| 3 4 2 | 2.0374 | 44.43 | 2 | 144.2 | 0.9 | 74.8 | 17.5 |
| 4 3 2 | 2.0245 | 44.73 | 2 | 218.8 | 2.1 | 50.9 | 8.0 |
| 0 1 6 | 2.0117 | 45.03 | 2 | 258.5 | 2.8 | 51.8 | 8.2 |
| 4 −2 2 | 1.9932 | 45.47 | 2 | 113.8 | 0.5 | 54.7 | 9.0 |
| 3 −3 2 | 1.9913 | 45.51 | 2 | 241.1 | 2.4 | 77.8 | 18.1 |
| 3 4 4 | 1.9909 | 45.52 | 2 | 522.0 | 11.3 | 129.7 | 50.4 |
| 2 3 6 | 1.9897 | 45.55 | 2 | 116.0 | 0.6 | 64.7 | 12.5 |
| 1 2 −4 | 1.9894 | 45.56 | 2 | 514.1 | 11.0 | 106.1 | 33.7 |
| −3 1 4 | 1.9482 | 46.58 | 2 | 325.0 | 4.2 | 114.9 | 38.0 |
| 2 0 6 | 1.9298 | 47.05 | 2 | 217.6 | 1.8 | 93.9 | 25.0 |
| −4 2 2 | 1.9292 | 47.07 | 2 | 329.8 | 4.2 | 73.6 | 15.3 |
| 3 1 6 | 1.9223 | 47.25 | 2 | 206.0 | 1.6 | 55.3 | 8.6 |
| 4 −1 4 | 1.9124 | 47.51 | 2 | 682.5 | 17.6 | 167.4 | 78.0 |
| 1 5 4 | 1.9113 | 47.53 | 2 | 204.1 | 1.6 | 95.4 | 25.3 |
| 3 0 −4 | 1.8933 | 48.02 | 2 | 176.0 | 1.1 | 95.2 | 24.8 |
| 0 5 4 | 1.8909 | 48.08 | 2 | 186.4 | 1.3 | 93.3 | 23.7 |
| 3 3 6 | 1.8781 | 48.43 | 2 | 210.0 | 1.6 | 56.5 | 8.6 |
| −1 1 6 | 1.8728 | 48.57 | 2 | 468.8 | 7.9 | 90.1 | 21.8 |
| 1 4 6 | 1.8700 | 48.65 | 2 | 410.1 | 6.0 | 85.7 | 19.6 |
| 5 0 0 | 1.8683 | 48.70 | 2 | 291.9 | 3.0 | 60.8 | 9.9 |
| 4 3 0 | 1.8592 | 48.95 | 2 | 191.0 | 1.3 | 54.5 | 7.9 |
| 2 5 4 | 1.8546 | 49.08 | 2 | 130.3 | 0.6 | 57.7 | 8.8 |
| 0 5 0 | 1.8505 | 49.20 | 2 | 405.5 | 5.7 | 85.7 | 19.2 |
| 2 4 6 | 1.8442 | 49.38 | 2 | 487.7 | 8.2 | 108.0 | 30.4 |
| 5 1 0 | 1.8303 | 49.78 | 2 | 591.5 | 11.9 | 140.7 | 50.9 |
| 1 −5 0 | 1.8163 | 50.19 | 2 | 335.1 | 3.7 | 97.1 | 23.9 |
| 5 2 1 | 1.8081 | 50.43 | 2 | 255.6 | 2.2 | 59.0 | 8.8 |
| 3 3 −2 | 1.8059 | 50.50 | 2 | 234.0 | 1.8 | 64.7 | 10.5 |
| 5 2 4 | 1.7850 | 51.13 | 2 | 241.4 | 1.9 | 92.3 | 21.0 |
| −2 5 2 | 1.7731 | 51.50 | 2 | 495.9 | 7.7 | 94.4 | 21.6 |
| 4 2 6 | 1.7702 | 51.59 | 2 | 524.9 | 8.6 | 107.5 | 28.0 |
| 2 −1 6 | 1.7662 | 51.71 | 2 | 461.7 | 6.6 | 86.7 | 18.2 |
| 4 −3 2 | 1.7586 | 51.95 | 2 | 66.9 | 0.1 | 57.6 | 7.9 |
| 2 1 −5 | 1.7478 | 52.30 | 2 | 236.4 | 1.7 | 71.3 | 12.1 |
| 2 −5 0 | 1.7222 | 53.14 | 2 | 291.8 | 2.5 | 67.2 | 10.4 |
| −3 2 5 | 1.7147 | 53.39 | 2 | 225.3 | 1.5 | 64.3 | 9.5 |
| 1 −5 1 | 1.7147 | 53.39 | 2 | 360.6 | 3.8 | 81.1 | 15.1 |
| −2 1 6 | 1.7000 | 53.89 | 2 | 232.4 | 1.5 | 60.8 | 8.3 |
| 3 5 5 | 1.6842 | 54.44 | 2 | 185.9 | 1.0 | 60.5 | 8.1 |
| −5 1 2 | 1.6682 | 55.00 | 2 | 208.6 | 1.2 | 61.9 | 8.4 |
| −4 1 4 | 1.6635 | 55.17 | 2 | 266.1 | 1.9 | 77.4 | 13.0 |
| 5 0 5 | 1.6502 | 55.65 | 2 | 222.2 | 1.3 | 70.9 | 10.8 |
| 4 −4 0 | 1.6459 | 55.81 | 2 | 158.1 | 0.7 | 117.7 | 29.6 |
| 4 4 0 | 1.6410 | 55.99 | 2 | 320.0 | 2.7 | 157.4 | 52.6 |
| 1 6 2 | 1.6370 | 56.14 | 2 | 420.4 | 4.6 | 95.1 | 19.1 |
| 2 0 −6 | 1.6331 | 56.29 | 2 | 188.7 | 0.9 | 62.9 | 8.3 |
| 1 6 4 | 1.6323 | 56.32 | 2 | 526.8 | 7.1 | 143.7 | 43.5 |
| 4 0 −4 | 1.6288 | 56.45 | 2 | 407.2 | 4.2 | 66.8 | 9.4 |
| −5 2 2 | 1.6211 | 56.74 | 2 | 396.6 | 4.0 | 89.7 | 16.7 |
| 6 0 2 | 1.6013 | 57.51 | 2 | 353.3 | 3.1 | 92.6 | 17.5 |
| 0 5 −2 | 1.6010 | 57.52 | 2 | 320.1 | 2.5 | 103.2 | 21.7 |
| 5 2 6 | 1.5895 | 57.97 | 2 | 322.3 | 2.5 | 81.1 | 13.2 |
| 4 3 −2 | 1.5893 | 57.98 | 2 | 360.4 | 3.1 | 64.7 | 8.4 |
| 5 1 6 | 1.5794 | 58.38 | 2 | 207.4 | 1.0 | 66.1 | 8.7 |
| 0 2 −6 | 1.5741 | 58.60 | 2 | 391.4 | 3.6 | 108.2 | 23.2 |
| 5 4 2 | 1.5674 | 58.87 | 2 | 350.0 | 2.8 | 71.9 | 10.2 |
| 1 5 −2 | 1.5602 | 59.17 | 2 | 232.5 | 1.2 | 67.4 | 8.9 |
| 1 −4 4 | 1.5600 | 59.18 | 2 | 222.8 | 1.1 | 86.5 | 14.6 |
| 6 −1 2 | 1.5528 | 59.48 | 2 | 463.7 | 4.9 | 91.5 | 16.2 |
| 4 −4 2 | 1.5461 | 59.76 | 2 | 375.6 | 3.2 | 65.8 | 8.3 |
| −3 5 4 | 1.5162 | 61.07 | 2 | 61.6 | 0.1 | 71.1 | 9.4 |
| 1 4 8 | 1.5115 | 61.28 | 2 | 130.6 | 0.4 | 73.1 | 9.9 |
| −4 4 4 | 1.4829 | 62.59 | 2 | 262.3 | 1.4 | 77.2 | 10.7 |
| 3 0 −6 | 1.4762 | 62.91 | 2 | 321.2 | 2.1 | 81.2 | 11.7 |
| 0 4 8 | 1.4721 | 63.10 | 2 | 384.8 | 2.9 | 154.6 | 42.3 |
| 2 −6 0 | 1.4656 | 63.41 | 2 | 287.9 | 1.6 | 90.7 | 14.5 |
| 1 0 8 | 1.4641 | 63.49 | 2 | 193.8 | 0.7 | 70.1 | 8.6 |
| −4 5 2 | 1.4545 | 63.95 | 2 | 211.1 | 0.9 | 75.2 | 9.8 |
| 1 5 −3 | 1.4325 | 65.06 | 2 | 261.2 | 1.3 | 78.0 | 10.3 |
| 0 0 8 | 1.4278 | 65.30 | 2 | 264.6 | 1.3 | 123.6 | 25.8 |
| −5 4 2 | 1.4242 | 65.49 | 2 | 151.1 | 0.4 | 78.1 | 10.2 |
| 4 4 8 | 1.4086 | 66.30 | 2 | 149.4 | 0.4 | 105.1 | 18.2 |
| −1 4 8 | 1.4029 | 66.61 | 2 | 235.1 | 1.0 | 84.1 | 11.6 |
| 6 3 0 | 1.3882 | 67.41 | 2 | 340.8 | 2.0 | 156.0 | 39.2 |
| 4 6 2 | 1.3872 | 67.46 | 2 | 264.1 | 1.2 | 85.1 | 11.7 |
| −5 3 4 | 1.3855 | 67.56 | 2 | 213.3 | 0.8 | 113.8 | 20.8 |
| 3 −6 0 | 1.3835 | 67.66 | 2 | 140.7 | 0.3 | 88.7 | 12.6 |
| 7 1 2 | 1.3752 | 68.13 | 2 | 228.4 | 0.9 | 72.2 | 8.3 |
| 6 0 6 | 1.3752 | 68.13 | 2 | 101.1 | 0.2 | 77.3 | 9.5 |
| −4 2 6 | 1.3724 | 68.29 | 2 | 59.7 | 0.1 | 71.8 | 8.2 |
| 4 0 8 | 1.3711 | 68.36 | 2 | 172.5 | 0.5 | 101.4 | 16.3 |
| −4 5 4 | 1.3702 | 68.41 | 2 | 386.6 | 2.5 | 150.0 | 35.6 |
| −1 7 4 | 1.3675 | 68.57 | 2 | 246.6 | 1.0 | 93.9 | 13.9 |
| 5 1 −4 | 1.3648 | 68.72 | 2 | 98.9 | 0.2 | 77.3 | 9.4 |
| 0 3 9 | 1.3562 | 69.22 | 2 | 203.5 | 0.7 | 74.5 | 8.6 |
| −2 2 8 | 1.3536 | 69.37 | 2 | 278.8 | 1.3 | 116.2 | 20.9 |
| 0 5 −4 | 1.3489 | 69.65 | 2 | 308.5 | 1.5 | 91.5 | 12.9 |

## Limits

As a test, six supercells were drawn from the harmonic phonons' own distribution of displacements, with zero-point motion. This is the rms force that the harmonic constants miss in them, as a share of the whole, at the first of 100, 300 and 600 K where it passes 40%. The test's supercell is smaller than the phonons', and has harmonic constants of its own. A large share need not shift an element's mean frequency much.

| T (K) | All atoms of S1 | O | Zn | Sb |
| --- | --- | --- | --- | --- |
| 600 | 36% | 36% | 47% | 35% |

Texture, absorption, anomalous scattering and diffuse scattering are left out. Each ordering is periodic, so lines that come only from its order would be weaker, broader or absent in a disordered sample. For Zn in S1 47% of the rms force isn't harmonic at 600 K, so that element's motion is rough from there. No separate long-range electric term is added to the phonons, so the splitting of longitudinal from transverse optical modes is missing at Γ and rough near it.
